# Inelastic neutron scattering: Na8Li7Ga7Cu8Br30, polymorph F1

The nominal charges in Na8Li7Ga7Cu8Br30 are Na +1, Li +1, Ga +1, Cu +1 and Br -1.

The phonons here are calculated in the learned interatomic potential that was used for the structure search.

A neutron that creates a phonon loses that phonon's energy, so the scattering at each momentum transfer Q maps the spectrum. For one mode of angular frequency ω and eigenvector e, the strength is |Σ b·exp(−Q·U·Q/2)·(Q·e)/√m|²·(n + 1)·ħ/(2ω). Σ runs over the primitive cell's N atoms, b is the natural element's coherent scattering length in pymatgen's table, U the atom's mean square displacement, m its mass and n the mode's occupation. The dynamical matrix is taken at Q with the atoms' positions in its phases, so e already holds the phase factor through which the atoms interfere. S(Q, E) is the sum of the strengths in an energy bin, averaged over the directions of Q, and divided by N and by the bin's width. Modes under 0.1 THz are left out.

Polymorph F1 is an ensemble of orderings, and the values are those of ordering F1-1 (P1, 60 atoms) alone. It stands for 72% of the weight at 300 K, which is its own and that of any other orderings that weren't calculated and are assigned to it. It is periodic, so disorder among the sites isn't included.

## Polymorph F1

The phonons are the learned potential's, from a supercell of 1680 atoms. In each of 40 shells of Q, 0.25 1/Å thick, 100 vectors were drawn at random. The table gives S(Q, E) in thousandths of fm² per meV and atom, averaged over ranges of Q in 1/Å. Empty rows are skipped. Below the optical modes the scattering comes from few of the vectors, and is the least sure. Warming fills the low modes, but its thermal factor also weakens every one-phonon line, so the warm spectrum can lie under the cold one at high energies.

| Energy (meV) | 20 K, Q 0 to 2 | 20 K, Q 2 to 4 | 20 K, Q 4 to 6 | 20 K, Q 6 to 8 | 20 K, Q 8 to 10 | 300 K, Q 2 to 10 |
| --- | --- | --- | --- | --- | --- | --- |
| 0.0 to 1.2 | 0.8 | 18.5 | 30.5 | 47.5 | 91.5 | 172.6 |
| 1.2 to 2.4 | 4.3 | 51.5 | 109.9 | 173.4 | 301.5 | 434.7 |
| 2.4 to 3.6 | 10.1 | 113.2 | 279.7 | 466.0 | 692.4 | 745.1 |
| 3.6 to 4.8 | 13.2 | 152.0 | 343.5 | 612.3 | 892.7 | 762.7 |
| 4.8 to 6.0 | 14.3 | 160.7 | 393.0 | 675.9 | 982.7 | 723.3 |
| 6.0 to 7.2 | 12.4 | 124.3 | 305.9 | 521.0 | 766.1 | 513.0 |
| 7.2 to 8.4 | 10.7 | 98.9 | 243.3 | 427.6 | 627.7 | 376.0 |
| 8.4 to 9.6 | 9.9 | 78.0 | 197.1 | 346.9 | 503.7 | 281.5 |
| 9.6 to 10.8 | 8.1 | 60.6 | 151.8 | 270.2 | 385.9 | 200.6 |
| 10.8 to 12.0 | 5.6 | 40.0 | 100.6 | 183.6 | 262.4 | 127.2 |
| 12.0 to 13.1 | 6.3 | 38.6 | 103.1 | 172.2 | 253.1 | 110.2 |
| 13.1 to 14.3 | 4.5 | 26.1 | 69.0 | 122.9 | 177.4 | 71.1 |
| 14.3 to 15.5 | 4.7 | 26.7 | 68.5 | 122.6 | 175.9 | 64.7 |
| 15.5 to 16.7 | 4.2 | 22.4 | 57.9 | 99.7 | 143.4 | 52.9 |
| 16.7 to 17.9 | 4.3 | 22.0 | 55.7 | 98.3 | 140.0 | 48.0 |
| 17.9 to 19.1 | 5.2 | 24.7 | 64.0 | 113.3 | 157.9 | 51.6 |
| 19.1 to 20.3 | 4.2 | 19.4 | 50.7 | 91.4 | 125.4 | 39.6 |
| 20.3 to 21.5 | 2.9 | 13.4 | 34.2 | 62.5 | 82.4 | 26.8 |
| 21.5 to 22.7 | 2.5 | 11.2 | 30.0 | 51.8 | 72.8 | 22.2 |
| 22.7 to 23.9 | 1.7 | 8.1 | 21.0 | 35.5 | 49.5 | 14.9 |
| 23.9 to 25.1 | 1.5 | 7.4 | 19.1 | 33.5 | 45.4 | 13.2 |
| 25.1 to 26.3 | 1.4 | 7.1 | 17.1 | 28.8 | 38.9 | 11.3 |
| 26.3 to 27.5 | 0.6 | 3.3 | 7.6 | 12.4 | 15.4 | 4.2 |
| 27.5 to 28.7 | 0.3 | 1.5 | 4.1 | 7.1 | 9.6 | 1.9 |
| 28.7 to 29.9 | 1.0 | 5.4 | 14.0 | 21.9 | 28.8 | 7.4 |
| 29.9 to 31.1 | 0.8 | 3.1 | 9.1 | 16.3 | 20.8 | 6.1 |
| 31.1 to 32.3 | 0.3 | 1.6 | 4.0 | 7.2 | 9.5 | 2.7 |
| 32.3 to 33.5 | 0.2 | 1.1 | 2.6 | 3.7 | 4.5 | 1.3 |
| 33.5 to 34.7 | 0.7 | 3.2 | 9.0 | 14.8 | 20.8 | 5.7 |
| 34.7 to 35.9 | 0.2 | 1.5 | 3.6 | 5.4 | 5.7 | 1.7 |
| 35.9 to 37.1 | 0.1 | 0.8 | 2.0 | 2.8 | 3.4 | 0.9 |
| 37.1 to 38.3 | 0.2 | 1.4 | 3.1 | 4.7 | 5.9 | 1.6 |
| 38.3 to 39.4 | 0.3 | 1.8 | 4.1 | 6.3 | 6.9 | 2.0 |
| 39.4 to 40.6 | 0.2 | 1.1 | 2.6 | 3.8 | 4.5 | 1.3 |
| 43.0 to 44.2 | 0.1 | 1.0 | 2.3 | 3.5 | 4.4 | 1.1 |
| 45.4 to 46.6 | 0.1 | 1.0 | 2.3 | 3.2 | 3.8 | 1.1 |

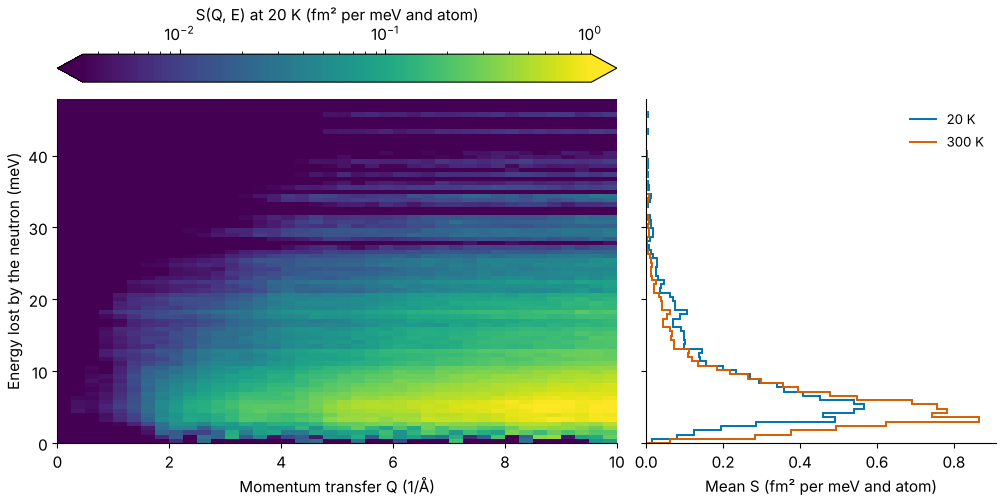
The coherent one-phonon scattering by a powder of F1 at 20 K (left, on a logarithmic scale), and its mean over Q from 2 to 10 1/Å at two temperatures (right). The speckle comes from sampling 100 vectors in each shell of Q.

These are the peaks of the mean spectrum at 20 K. A peak is a bin, 0.60 meV wide, that stands over three combined standard errors above the dip between it and any higher one. The search starts after the first bin that lies wholly above 0.1 THz, and at most the ten highest are listed.

| Energy (meV) | THz | S (fm² per meV and atom) | Standard error of S over ten batches of directions |
| --- | --- | --- | --- |
| 5.1 | 1.23 | 0.5651 | ±0.0043 |
| 12.9 | 3.11 | 0.1459 | ±0.0016 |
| 18.2 | 4.41 | 0.1057 | ±0.0012 |
| 22.4 | 5.42 | 0.0453 | ±0.0005 |
| 24.8 | 6.00 | 0.0285 | ±0.0006 |
| 29.0 | 7.01 | 0.0178 | ±0.0002 |
| 30.8 | 7.44 | 0.0134 | ±0.0004 |
| 34.4 | 8.31 | 0.0131 | ±0.0003 |
| 35.6 | 8.60 | 0.0076 | ±0.0002 |
| 39.2 | 9.47 | 0.0056 | ±0.0001 |

## Limits

As a test, six supercells were drawn from the harmonic phonons' own distribution of displacements, with zero-point motion. This is the rms force that the harmonic constants miss in them, as a share of the whole, at the first of 100, 300 and 600 K where it passes 40%. The test's supercell is smaller than the phonons', and has harmonic constants of its own. A large share need not shift an element's mean frequency much.

| T (K) | All atoms of F1 | Li | Na | Cu | Ga | Br |
| --- | --- | --- | --- | --- | --- | --- |
| 300 | 48% | 53% | 48% | 56% | 44% | 45% |

The bars cover the sampling alone. Incoherent scattering, absorption, scattering by several phonons and the modes' widths are left out, as is which Q and E an instrument can reach. For these phonons DFT's structure of F1 was relaxed afresh in the learned potential, which changed it by 1.3% in volume and up to 0.50 Å in an atom's place. The phonons are those of the result, which can differ from the search's structure too. In F1 48% of the rms force at 300 K isn't harmonic, so its values at that temperature and above are rough. No separate long-range electric term is added to the phonons, so the splitting of longitudinal from transverse optical modes is missing at Γ and rough near it.
